# Adsorption of small molecules: MoXeO3, polymorph S227

The nominal charges in MoXeO3 are Mo +4, Xe +2 and O -2.

## Set-up

The slabs are cut from polymorph S227, as DFT relaxed it. Its indices are those of the surface energies.

The adsorption energy is E = E_both − E_slab − E_molecule, which is negative where the molecule binds. It bears on how the crystal takes to air, and on its use as a sensor or a catalyst.

The face is (100), on its best cut. It is in a slab of 40 atoms whose surface cell is 6.83 by 7.91 Å at 90.0°, with one molecule in it. The sites are searched in PET-MAD, an open machine-learned potential trained on r²SCAN, with the D3 dispersion correction added. In each try the molecule is turned at random, lowered at a random place until it touches, and relaxed together with 6 of the slab's atoms. Those over 4 Å under the top are held. Water is also started split, as OH and H. A molecule counts as split if its own bonds have changed. After each try the molecule is taken away and the face relaxed again. If that lies over 0.05 eV under the clean face, the molecule has also set off a change of the face, and E_slab is the changed face's energy. A try doesn't count if it gains over 6 eV, if it only swaps an H with the slab, or if the molecule or a piece of it ends over 4.5 Å from the slab.

## The search

PET-MAD returned −296.3525 eV for the clean slab, and the following for the molecules alone.

| Molecule | Energy (eV) | Bonds (Å) |
| --- | --- | --- |
| H₂O | −15.3019 | O–H 0.96, O–H 0.96 |
| CO₂ | −24.7570 | C–O 1.16, C–O 1.16 |
| CO | −16.0395 | O–C 1.13 |
| NH₃ | −20.7768 | N–H 1.01, N–H 1.01, N–H 1.01 |

### H₂O

The contacts are the shortest distance from each of the molecule's elements to the slab, and name the molecule's atom first. The height is its mean above the face's outermost atom.

| Started | Ended | Energy (eV) | E_slab (eV) | Adsorption energy (eV) | Its bonds (Å) | Closest contacts (Å) | Height (Å) | Face's largest move (Å) | Counts |
| --- | --- | --- | --- | --- | --- | --- | --- | --- | --- |
| whole | whole | −311.6847 | −296.3525 | −0.030 | O–H 0.96, O–H 0.96 | H–Xe 3.43, O–Xe 4.01 | 3.18 | 0.62 | yes |
| whole | whole | −311.6802 | −296.3525 | −0.026 | O–H 0.96, O–H 0.96 | H–Xe 3.35, O–Xe 4.01 | 3.22 | 0.38 | yes |
| whole | whole | −311.6737 | −296.3525 | −0.019 | O–H 0.96, O–H 0.96 | H–Xe 3.37, O–Xe 4.09 | 3.20 | 0.43 | yes |
| split | whole | −311.6727 | −296.3525 | −0.018 | O–H 0.96, O–H 0.96 | H–Xe 3.40, O–Xe 3.95 | 3.10 | 0.89 | yes |
| whole | whole | −311.6707 | −296.3525 | −0.016 | O–H 0.96, O–H 0.96 | H–Xe 3.49, O–Xe 3.97 | 3.22 | 0.53 | yes |
| whole | whole | −311.6674 | −296.3525 | −0.013 | O–H 0.96, O–H 0.96 | H–Xe 3.19, O–Xe 4.01 | 3.59 | 0.44 | yes |
| whole | whole | −311.6656 | −296.3525 | −0.011 | O–H 0.96, O–H 0.96 | H–Xe 3.56, O–Xe 4.30 | 2.73 | 0.59 | yes |
| whole | whole | −311.6570 | −296.3525 | −0.003 | O–H 0.96, O–H 0.96 | H–Xe 3.32, O–Xe 3.69 | 1.74 | 0.47 | yes |
| whole | whole | −311.6562 | −296.3525 | −0.002 | O–H 0.96, O–H 0.96 | H–Xe 3.41, O–Xe 3.70 | 1.76 | 0.48 | yes |
| whole | whole | −311.6529 | −296.3525 | 0.001 | O–H 0.96, O–H 0.96 | H–Xe 3.53, O–Xe 3.80 | 1.89 | 0.33 | yes |
| whole | whole | −311.6523 | −296.3525 | 0.002 | O–H 0.96, O–H 0.96 | H–Xe 3.22, O–Xe 3.80 | 3.38 | 0.35 | yes |
| whole | whole | −311.6480 | −296.3525 | 0.006 | O–H 0.96, O–H 0.96 | H–Xe 3.74, O–Xe 4.01 | 2.27 | 0.69 | yes |
| split | whole | −311.6480 | −296.3525 | 0.006 | O–H 0.96, O–H 0.96 | H–Xe 3.48, O–Xe 4.15 | 2.15 | 0.61 | yes |
| whole | whole | −311.6392 | −296.3525 | 0.015 | O–H 0.96, O–H 0.96 | H–Xe 3.62, O–Xe 4.17 | 3.07 | 0.30 | yes |
| whole | whole | −311.6323 | −296.3525 | 0.022 | O–H 0.96, O–H 0.96 | H–Xe 3.25, O–Xe 3.57 | 1.88 | 0.40 | yes |
| whole | whole | −311.6303 | −296.3525 | 0.024 | O–H 0.96, O–H 0.96 | H–Xe 3.50, O–Xe 4.12 | 2.35 | 0.34 | yes |
| split | whole | −311.5532 | −296.3525 | 0.101 | O–H 0.96, O–H 0.96 | H–Xe 3.11, O–Xe 3.43 | −0.74 | 2.22 | yes |
| split | split | −308.8511 | −296.3525 | 2.803 | O–H 1.04 | H–O 1.02, O–O 2.68 | −2.92 | 1.71 | yes, though still falling |
| split | split | −307.7016 | −296.3525 | 3.953 | O–H 0.96 | H–Xe 1.74, O–Xe 2.17 | −2.43 | 0.98 | yes |
| split | split | −307.6484 | −296.3525 | 4.006 | O–H 0.96 | H–Xe 1.72, O–Xe 2.21 | 0.93 | 1.16 | yes |
| split | split | −307.6004 | −296.3525 | 4.054 | O–H 0.96 | H–Xe 1.71, O–Xe 2.21 | 0.98 | 0.59 | yes |
| split | split | −307.5978 | −296.3525 | 4.057 | O–H 0.96 | H–Xe 1.71, O–Xe 2.21 | 0.75 | 0.22 | yes |
| split | split | −306.8546 | −296.3525 | 4.800 | O–H 1.08 | H–O 1.14, O–Xe 2.49 | −0.66 | 0.93 | yes, though still falling |
| split | split | −306.7500 | −296.3525 | 4.904 | O–H 0.98 | H–Xe 1.85, O–Xe 2.87 | −0.71 | 0.82 | yes, though still falling |
| split | split | −306.0534 | −296.3525 | 5.601 | O–H 1.00 | H–Xe 1.79, O–Xe 3.23 | 0.87 | 0.54 | yes, though still falling |
| split | split | −305.9999 | −296.3525 | 5.655 | O–H 1.00 | H–Xe 1.66, O–Xe 2.37 | 1.31 | 0.23 | yes, though still falling |
| split | split | −305.9876 | −296.3525 | 5.667 | O–H 0.99 | H–Xe 1.78, O–Xe 2.98 | 0.70 | 1.01 | yes, though still falling |
| split | split | −305.7454 | −296.3525 | 5.909 | O–H 0.97 | H–Xe 1.98, O–Xe 2.74 | 1.22 | 0.57 | yes, though still falling |

### CO₂

| Started | Ended | Energy (eV) | E_slab (eV) | Adsorption energy (eV) | Its bonds (Å) | Closest contacts (Å) | Height (Å) | Face's largest move (Å) | Counts |
| --- | --- | --- | --- | --- | --- | --- | --- | --- | --- |
| whole | whole | −321.3155 | −296.3525 | −0.206 | C–O 1.16, C–O 1.16 | O–Xe 3.73, C–Xe 3.84 | 3.58 | 0.32 | yes |
| whole | whole | −321.3069 | −296.3525 | −0.197 | C–O 1.16, C–O 1.16 | O–Xe 3.92, C–Xe 3.92 | 3.63 | 0.52 | yes |
| whole | whole | −321.2991 | −296.3525 | −0.190 | C–O 1.16, C–O 1.16 | O–Xe 4.04, C–Xe 4.15 | 3.36 | 0.47 | yes |
| whole | whole | −321.2885 | −296.3525 | −0.179 | C–O 1.16, C–O 1.16 | O–Xe 3.77, C–Xe 3.84 | 3.48 | 0.43 | yes |
| whole | whole | −321.2868 | −296.3525 | −0.177 | C–O 1.16, C–O 1.16 | O–Xe 4.05, C–Xe 4.07 | 2.75 | 0.50 | yes |
| whole | whole | −321.2833 | −296.3525 | −0.174 | C–O 1.16, C–O 1.16 | O–Xe 3.83, C–Xe 4.38 | 3.77 | 0.24 | yes |
| whole | whole | −321.2777 | −296.3525 | −0.168 | C–O 1.16, C–O 1.16 | O–Xe 3.81, C–Xe 4.01 | 2.73 | 0.63 | yes |
| whole | whole | −321.2724 | −296.3525 | −0.163 | C–O 1.16, C–O 1.16 | C–Xe 3.75, O–Xe 3.91 | 3.50 | 0.37 | yes |
| whole | whole | −321.2709 | −296.3525 | −0.161 | C–O 1.16, C–O 1.16 | C–Xe 3.90, O–Xe 3.93 | 2.53 | 0.51 | yes |
| whole | whole | −321.2575 | −296.3525 | −0.148 | C–O 1.16, C–O 1.16 | C–Xe 3.83, O–Xe 3.92 | 3.58 | 0.23 | yes |
| whole | whole | −321.2516 | −296.3525 | −0.142 | C–O 1.16, C–O 1.16 | O–Xe 3.68, C–Xe 4.13 | 2.61 | 0.31 | yes |
| whole | whole | −321.2410 | −296.3525 | −0.132 | C–O 1.16, C–O 1.16 | O–Xe 3.80, C–Xe 3.88 | 3.40 | 0.55 | yes |
| whole | whole | −321.2367 | −296.3525 | −0.127 | C–O 1.16, C–O 1.16 | O–Xe 3.84, C–Xe 3.86 | 1.97 | 0.36 | yes |
| whole | whole | −321.2124 | −296.3525 | −0.103 | C–O 1.16, C–O 1.16 | O–Xe 3.65, C–Xe 3.94 | 1.97 | 0.26 | yes |

### CO

| Started | Ended | Energy (eV) | E_slab (eV) | Adsorption energy (eV) | Its bonds (Å) | Closest contacts (Å) | Height (Å) | Face's largest move (Å) | Counts |
| --- | --- | --- | --- | --- | --- | --- | --- | --- | --- |
| whole | whole | −312.4436 | −296.3525 | −0.052 | O–C 1.12 | C–Xe 4.01, O–Xe 4.24 | 3.61 | 0.27 | yes |
| whole | whole | −312.4414 | −296.3525 | −0.049 | O–C 1.12 | C–Xe 4.12, O–Xe 4.18 | 3.65 | 0.56 | yes |
| whole | whole | −312.4382 | −296.3525 | −0.046 | O–C 1.12 | C–Xe 4.04, O–Xe 4.33 | 3.80 | 0.21 | yes |
| whole | whole | −312.4368 | −296.3525 | −0.045 | O–C 1.13 | C–Xe 3.94, O–Xe 4.11 | 3.59 | 0.49 | yes |
| whole | whole | −312.4300 | −296.3525 | −0.038 | O–C 1.12 | O–Xe 4.09, C–Xe 4.14 | 3.54 | 0.60 | yes |
| whole | whole | −312.4159 | −296.3525 | −0.024 | O–C 1.12 | C–Xe 4.30, O–Xe 4.70 | 3.46 | 0.32 | yes |
| whole | whole | −312.4138 | −296.3525 | −0.022 | O–C 1.12 | C–Xe 4.13, O–Xe 4.17 | 3.17 | 0.51 | yes |
| whole | whole | −312.4132 | −296.3525 | −0.021 | O–C 1.12 | C–Xe 4.02, O–Xe 4.21 | 3.32 | 0.36 | yes |
| whole | whole | −312.4010 | −296.3525 | −0.009 | O–C 1.12 | C–Xe 3.91, O–Xe 4.19 | 3.68 | 0.41 | yes |
| whole | whole | −312.3953 | −296.3525 | −0.003 | O–C 1.12 | O–Xe 4.11, C–Xe 4.11 | 2.37 | 0.57 | yes |
| whole | whole | −312.3940 | −296.3525 | −0.002 | O–C 1.12 | O–Xe 4.11, C–Xe 4.22 | 2.43 | 0.25 | yes |
| whole | whole | −312.3906 | −296.3525 | 0.001 | O–C 1.12 | O–Xe 3.96, C–Xe 4.49 | 2.53 | 0.31 | yes |
| whole | whole | −312.3900 | −296.3525 | 0.002 | O–C 1.12 | C–Xe 4.29, O–Xe 4.33 | 2.72 | 0.25 | yes |
| whole | whole | −312.3809 | −296.3525 | 0.011 | O–C 1.12 | O–Xe 4.08, C–Xe 4.23 | 2.56 | 0.22 | yes |

### NH₃

| Started | Ended | Energy (eV) | E_slab (eV) | Adsorption energy (eV) | Its bonds (Å) | Closest contacts (Å) | Height (Å) | Face's largest move (Å) | Counts |
| --- | --- | --- | --- | --- | --- | --- | --- | --- | --- |
| whole | whole | −317.2132 | −296.3525 | −0.084 | N–H 1.01, N–H 1.01, N–H 1.01 | H–Xe 3.80, N–Xe 4.33 | 2.69 | 0.48 | yes |
| whole | whole | −317.2070 | −296.3525 | −0.078 | N–H 1.01, N–H 1.01, N–H 1.01 | H–Xe 3.55, N–Xe 4.16 | 3.38 | 0.57 | yes |
| whole | whole | −317.2070 | −296.3525 | −0.078 | N–H 1.01, N–H 1.01, N–H 1.01 | H–Xe 3.36, N–Xe 3.97 | 3.39 | 0.50 | yes |
| whole | whole | −317.2032 | −296.3525 | −0.074 | N–H 1.01, N–H 1.01, N–H 1.01 | H–Xe 3.64, N–Xe 4.10 | 3.31 | 0.48 | yes |
| whole | whole | −317.2017 | −296.3525 | −0.072 | N–H 1.01, N–H 1.01, N–H 1.01 | H–Xe 3.50, N–Xe 4.33 | 2.45 | 0.39 | yes |
| whole | whole | −317.1931 | −296.3525 | −0.064 | N–H 1.01, N–H 1.01, N–H 1.01 | H–Xe 3.51, N–Xe 4.26 | 2.22 | 0.52 | yes |
| whole | whole | −317.1876 | −296.3525 | −0.058 | N–H 1.01, N–H 1.01, N–H 1.01 | H–Xe 3.80, N–Xe 4.48 | 2.84 | 0.64 | yes |
| whole | whole | −317.1869 | −296.3525 | −0.058 | N–H 1.01, N–H 1.01, N–H 1.01 | H–Xe 3.55, N–Xe 4.11 | 3.71 | 0.38 | yes |
| whole | whole | −317.1798 | −296.3525 | −0.050 | N–H 1.01, N–H 1.01, N–H 1.01 | H–Xe 3.44, N–Xe 4.40 | 3.96 | 0.40 | yes |
| whole | whole | −317.1749 | −296.3525 | −0.046 | N–H 1.01, N–H 1.01, N–H 1.01 | H–Xe 3.42, N–Xe 3.83 | 2.02 | 0.46 | yes |
| whole | whole | −317.1676 | −296.3525 | −0.038 | N–H 1.01, N–H 1.01, N–H 1.01 | H–Xe 3.50, N–Xe 4.21 | 3.59 | 0.45 | yes |
| whole | whole | −317.1619 | −296.3525 | −0.033 | N–H 1.01, N–H 1.01, N–H 1.01 | H–Xe 3.71, N–Xe 4.04 | 2.78 | 0.78 | yes |
| whole | whole | −317.1611 | −296.3525 | −0.032 | N–H 1.01, N–H 1.01, N–H 1.01 | H–Xe 3.37, N–Xe 4.00 | 2.61 | 0.60 | yes |
| whole | whole | −317.1501 | −296.3525 | −0.021 | N–H 1.01, N–H 1.01, N–H 1.01 | H–Xe 3.43, N–Xe 4.00 | 3.09 | 0.42 | yes |

For the most strongly bound try, CO₂, E = −321.3155 − (−296.3525) − (−24.7570) = −0.206 eV. The whole search took 5 minutes on a machine with 60 CPU cores.

## The check in DFT

These lowest tries are run as they are in r²SCAN+rVV10, with a dipole correction, a 600 eV cutoff and a 3×3×1 mesh. Forces remain, since DFT relaxes nothing here and the held atoms never moved. For the clean slab VASP printed:

```
       N       E                     dE             d eps       ncg     rms          rms(c)
DAV:   1    -0.604645444609E+03   -0.60465E+03   -0.82107E+00  2704   0.157E+01    0.570E+00
DAV:   2    -0.604094562740E+03    0.55088E+00   -0.31760E+00  3144   0.129E+01    0.420E+00
DAV:   3    -0.603897703831E+03    0.19686E+00   -0.45309E-01  3048   0.471E+00    0.121E+00
DAV:   4    -0.603899178124E+03   -0.14743E-02   -0.11906E-01  2896   0.155E+00    0.505E-01
DAV:   5    -0.603898802759E+03    0.37536E-03   -0.90972E-03  3232   0.644E-01    0.235E-01
DAV:   6    -0.603898808315E+03   -0.55562E-05   -0.15049E-03  2928   0.241E-01    0.122E-01
DAV:   7    -0.603898959996E+03   -0.15168E-03   -0.63028E-04  2792   0.138E-01    0.302E-02
DAV:   8    -0.603899074684E+03   -0.11469E-03   -0.44635E-05  1336   0.495E-02    0.202E-02
DAV:   9    -0.603899232910E+03   -0.15823E-03   -0.45168E-05  1292   0.332E-02    0.118E-02
DAV:  10    -0.603899300508E+03   -0.67598E-04   -0.18012E-05  1208   0.260E-02    0.937E-03
DAV:  11    -0.603899466738E+03   -0.16623E-03   -0.25975E-05  1240   0.247E-02    0.515E-03
DAV:  12    -0.603899617054E+03   -0.15032E-03   -0.23272E-05  1232   0.188E-02    0.234E-03
DAV:  13    -0.603899697915E+03   -0.80861E-04   -0.12935E-05  1184   0.166E-02    0.191E-03
DAV:  14    -0.603899750658E+03   -0.52743E-04   -0.99154E-06  1168   0.144E-02    0.110E-03
DAV:  15    -0.603899795043E+03   -0.44386E-04   -0.98959E-06  1168   0.135E-02    0.116E-03
DAV:  16    -0.603899803829E+03   -0.87855E-05   -0.57934E-06  1160   0.114E-02
   1 F= -.60389980E+03 E0= -.60389980E+03  d E =-.223803E-61

  FREE ENERGIE OF THE ION-ELECTRON SYSTEM (eV)
  ---------------------------------------------------
  free  energy   TOTEN  =      -603.89980383 eV

  energy  without entropy=     -603.89980383  energy(sigma->0) =     -603.89980383

 dipolmoment           0.000000      0.000000      0.005583 electrons x Angstroem
```

With CO₂:

```
       N       E                     dE             d eps       ncg     rms          rms(c)
DAV:   1    -0.629835646804E+03   -0.62984E+03   -0.83820E+00  2840   0.159E+01    0.545E+00
DAV:   2    -0.629325053931E+03    0.51059E+00   -0.27508E+00  3448   0.116E+01    0.397E+00
DAV:   3    -0.629153779420E+03    0.17127E+00   -0.39835E-01  3328   0.422E+00    0.118E+00
DAV:   4    -0.629155738846E+03   -0.19594E-02   -0.10885E-01  3120   0.145E+00    0.487E-01
DAV:   5    -0.629155390504E+03    0.34834E-03   -0.81691E-03  3408   0.620E-01    0.219E-01
DAV:   6    -0.629155447329E+03   -0.56825E-04   -0.15020E-03  3200   0.227E-01    0.111E-01
DAV:   7    -0.629155632387E+03   -0.18506E-03   -0.58196E-04  3032   0.127E-01    0.304E-02
DAV:   8    -0.629155758285E+03   -0.12590E-03   -0.41231E-05  1424   0.472E-02    0.205E-02
DAV:   9    -0.629155901399E+03   -0.14311E-03   -0.42210E-05  1360   0.317E-02    0.108E-02
DAV:  10    -0.629155957248E+03   -0.55850E-04   -0.16755E-05  1280   0.246E-02    0.810E-03
DAV:  11    -0.629156075756E+03   -0.11851E-03   -0.23681E-05  1320   0.228E-02    0.460E-03
DAV:  12    -0.629156148935E+03   -0.73179E-04   -0.17419E-05  1288   0.181E-02    0.197E-03
DAV:  13    -0.629156207146E+03   -0.58211E-04   -0.21470E-05  1360   0.174E-02    0.188E-03
DAV:  14    -0.629156234618E+03   -0.27472E-04   -0.93232E-06  1280   0.138E-02
   1 F= -.62915623E+03 E0= -.62915623E+03  d E =-.317201E-59

  FREE ENERGIE OF THE ION-ELECTRON SYSTEM (eV)
  ---------------------------------------------------
  free  energy   TOTEN  =      -629.15623462 eV

  energy  without entropy=     -629.15623462  energy(sigma->0) =     -629.15623462

 dipolmoment           0.000000      0.000000      0.010384 electrons x Angstroem

 POSITION                                       TOTAL-FORCE (eV/Angst)
 -----------------------------------------------------------------------------------
      0.30730      1.78780     26.03751         0.019596     -0.015416      0.009923
      5.11973      4.08616     10.69263         0.019641     -0.015477     -0.056226
      5.11852      0.13202     10.69263        -0.019833     -0.015470     -0.056118
      5.34965      6.15005     12.59567         0.002315      0.013053     -0.028935
      4.88860      2.19591     12.59567        -0.002682      0.012924     -0.027218
      0.14557      0.52431     12.68652         0.043246      0.046350     -0.035982
      3.26718      4.47845     12.68652        -0.042418      0.045984     -0.037187
      3.25307      0.02529     12.69605        -0.060929      0.010024      0.002606
      0.15968      3.97944     12.69605         0.059951      0.009643      0.002925
      1.38829      6.27752     13.49818         0.006575      0.020398     -0.041736
      2.02446      2.32338     13.49818        -0.006578      0.019769     -0.041524
      5.11054      0.23789     14.63331         0.000926     -0.004534     -0.002895
      5.12771      4.19203     14.63331        -0.001317     -0.006186     -0.001889
      1.71496      4.27436     15.26385        -0.005062      0.007224      0.006892
      1.69779      0.32022     15.26385         0.004881      0.007370      0.012812
      5.43721      6.14301     16.39898        -0.008493     -0.022930      0.025567
      4.80104      2.18887     16.39898         0.007499     -0.024072      0.040154
      3.57243      4.48695     17.20111         0.009635      0.007000      0.020285
      6.66582      0.53281     17.20111         0.002902      0.019505      0.008033
      6.67993      3.98794     17.21064        -0.055401     -0.043380      0.014160
      3.55832      0.03380     17.21064         0.046825     -0.034260      0.008190
      1.47585      6.27048     17.30149         0.007270     -0.043129      0.010114
      1.93690      2.31634     17.30149        -0.004070     -0.016674      0.056016
      1.69119      4.38366     19.21023         0.025197      0.042200     -0.208543
      1.71965      0.41601     19.20870        -0.021646      0.105522     -0.211583
      6.72563      2.71952     26.59359        -0.088388      0.196224      0.084005
      0.71662      0.85389     25.48574         0.077087     -0.198470     -0.110309
      5.15482      7.86774     12.35463        -0.026192      0.002850      0.102383
      5.08343      3.91360     12.35463         0.026298      0.003008      0.101382
      1.65952      4.58216     13.55855        -0.008790     -0.051390     -0.019536
      1.75323      0.62802     13.55855         0.008582     -0.051391     -0.020626
      5.16598      7.83837     16.33861        -0.015447      0.035607      0.033206
      5.07228      3.88423     16.33861         0.014853      0.046917      0.026007
      1.67068      4.55279     17.54253        -0.005250      0.026039      0.129288
      1.74207      0.59865     17.54253         0.006017     -0.042589      0.102506
      4.56089      5.54898      7.35812        -0.045662     -0.003834     -0.008202
      5.67736      1.59483      7.35812         0.045313     -0.003808     -0.008111
      1.13799      6.29548      9.64857         0.043731     -0.022648      0.081163
      2.27476      2.34133      9.64857        -0.043992     -0.022542      0.081145
      5.75208      6.42253     20.14955        -0.039243     -0.017991     -0.057067
      4.45404      2.47968     20.25790         0.026784     -0.030423     -0.091513
      2.39522      6.86847     22.38089         0.013882      0.040860      0.060706
      0.98735      3.01953     22.46072        -0.017613     -0.031856      0.045729
 -----------------------------------------------------------------------------------
    total drift:                                0.003468     -0.017079      0.002733
```

For CO₂ alone:

```
  FREE ENERGIE OF THE ION-ELECTRON SYSTEM (eV)
  ---------------------------------------------------
  free  energy   TOTEN  =       -25.19075556 eV

  energy  without entropy=      -25.19075556  energy(sigma->0) =      -25.19075556
```

So E = −629.1562 − (−603.8998) − (−25.1908) = −0.066 eV, against PET-MAD's −0.206. The largest force on the molecule's atoms is 0.24 eV/Å.

With NH₃:

```
       N       E                     dE             d eps       ncg     rms          rms(c)
DAV:   1    -0.624719297945E+03   -0.62472E+03   -0.77115E+00  2748   0.152E+01    0.491E+00
DAV:   2    -0.624307815962E+03    0.41148E+00   -0.20371E+00  3200   0.104E+01    0.354E+00
DAV:   3    -0.624182434560E+03    0.12538E+00   -0.28853E-01  3168   0.385E+00    0.114E+00
DAV:   4    -0.624183243349E+03   -0.80879E-03   -0.85775E-02  3096   0.134E+00    0.464E-01
DAV:   5    -0.624182538592E+03    0.70476E-03   -0.69575E-03  3296   0.649E-01    0.201E-01
DAV:   6    -0.624182572259E+03   -0.33667E-04   -0.16014E-03  3072   0.233E-01    0.922E-02
DAV:   7    -0.624182732729E+03   -0.16047E-03   -0.51893E-04  2936   0.121E-01    0.315E-02
DAV:   8    -0.624182837624E+03   -0.10489E-03   -0.35683E-05  1344   0.474E-02    0.207E-02
DAV:   9    -0.624182979858E+03   -0.14223E-03   -0.37503E-05  1376   0.299E-02    0.876E-03
DAV:  10    -0.624183050280E+03   -0.70422E-04   -0.16913E-05  1304   0.214E-02    0.607E-03
DAV:  11    -0.624183149732E+03   -0.99453E-04   -0.22327E-05  1320   0.198E-02    0.392E-03
DAV:  12    -0.624183242703E+03   -0.92971E-04   -0.19669E-05  1248   0.164E-02    0.227E-03
DAV:  13    -0.624183302914E+03   -0.60211E-04   -0.15237E-05  1232   0.159E-02    0.154E-03
DAV:  14    -0.624183339655E+03   -0.36741E-04   -0.94409E-06  1192   0.127E-02
   1 F= -.62418334E+03 E0= -.62418334E+03  d E =-.107530E-09

  FREE ENERGIE OF THE ION-ELECTRON SYSTEM (eV)
  ---------------------------------------------------
  free  energy   TOTEN  =      -624.18333965 eV

  energy  without entropy=     -624.18333965  energy(sigma->0) =     -624.18333965

 dipolmoment           0.000000      0.000000      0.087530 electrons x Angstroem

 POSITION                                       TOTAL-FORCE (eV/Angst)
 -----------------------------------------------------------------------------------
      5.02768      2.74070     25.58296         0.031271      0.083326      0.021195
      4.37825      2.12511     24.22748        -0.011934      0.031914     -0.098360
      3.46248      2.30141     25.55720        -0.056026      0.037670      0.011201
      4.38557      2.04115     25.23531         0.027520     -0.150195      0.014179
      5.11973      4.08616     10.69263         0.019819     -0.015541     -0.056357
      5.11852      0.13202     10.69263        -0.019720     -0.015335     -0.055436
      5.34965      6.15005     12.59567         0.002426      0.012588     -0.028677
      4.88860      2.19591     12.59567        -0.001924      0.013401     -0.028251
      0.14557      0.52431     12.68652         0.042437      0.046138     -0.036770
      3.26718      4.47845     12.68652        -0.043205      0.046366     -0.036415
      3.25307      0.02529     12.69605        -0.060210      0.009662      0.003639
      0.15968      3.97944     12.69605         0.060964      0.010015      0.003792
      1.38829      6.27752     13.49818         0.006884      0.019230     -0.041673
      2.02446      2.32338     13.49818        -0.006547      0.020853     -0.041588
      5.11054      0.23789     14.63331         0.000837     -0.004258     -0.003327
      5.12771      4.19203     14.63331         0.000309     -0.004787     -0.003969
      1.71496      4.27436     15.26385        -0.002649      0.007352      0.015707
      1.69779      0.32022     15.26385         0.004013      0.006667      0.007618
      5.43721      6.14301     16.39898        -0.008487     -0.021899      0.026144
      4.80104      2.18887     16.39898         0.007919     -0.022652      0.021693
      3.57243      4.48695     17.20111         0.019954      0.009271     -0.007492
      6.66582      0.53281     17.20111        -0.008754      0.009833      0.011708
      6.67993      3.98794     17.21064        -0.024335     -0.036386      0.024028
      3.55832      0.03380     17.21064         0.045568     -0.041029      0.010924
      1.47585      6.27048     17.30149         0.003017     -0.034146      0.047220
      1.93690      2.31634     17.30149        -0.006872     -0.037775      0.024169
      1.70431      4.37277     19.20993         0.020623      0.081320     -0.286452
      1.71938      0.42456     19.21060        -0.046063      0.078331     -0.294547
      5.15482      7.86774     12.35463        -0.026107      0.002789      0.103400
      5.08343      3.91360     12.35463         0.026395      0.002806      0.102675
      1.65952      4.58216     13.55855        -0.008435     -0.051137     -0.021364
      1.75323      0.62802     13.55855         0.008673     -0.051592     -0.019046
      5.16598      7.83837     16.33861        -0.011551      0.034897      0.025399
      5.07228      3.88423     16.33861        -0.002429      0.043497      0.022966
      1.67068      4.55279     17.54253         0.027999     -0.039846      0.150213
      1.74207      0.59865     17.54253         0.002242     -0.008439      0.167298
      4.56089      5.54898      7.35812        -0.045362     -0.003752     -0.008496
      5.67736      1.59483      7.35812         0.045446     -0.003802     -0.008676
      1.13799      6.29548      9.64857         0.043875     -0.022543      0.082342
      2.27476      2.34133      9.64857        -0.043631     -0.022558      0.082399
      5.75975      6.29620     20.14834        -0.050744      0.011841     -0.033246
      4.56532      2.34127     20.12024         0.043151      0.015665     -0.023488
      2.45705      7.29653     22.41599         0.010491     -0.027639      0.085192
      1.07829      3.31747     22.46328        -0.016846     -0.020119      0.068531
 -----------------------------------------------------------------------------------
    total drift:                               -0.003253     -0.017451      0.006170
```

For NH₃ alone:

```
  FREE ENERGIE OF THE ION-ELECTRON SYSTEM (eV)
  ---------------------------------------------------
  free  energy   TOTEN  =       -20.19720939 eV

  energy  without entropy=      -20.19720939  energy(sigma->0) =      -20.19720939
```

So E = −624.1833 − (−603.8998) − (−20.1972) = −0.086 eV, against PET-MAD's −0.084. The largest force on the molecule's atoms is 0.15 eV/Å.

With H₂O:

```
       N       E                     dE             d eps       ncg     rms          rms(c)
DAV:   1    -0.619606498354E+03   -0.61961E+03   -0.79078E+00  2760   0.155E+01    0.519E+00
DAV:   2    -0.619141778715E+03    0.46472E+00   -0.23363E+00  3296   0.112E+01    0.377E+00
DAV:   3    -0.618989452741E+03    0.15233E+00   -0.33723E-01  3216   0.412E+00    0.116E+00
DAV:   4    -0.618990505621E+03   -0.10529E-02   -0.99127E-02  3072   0.143E+00    0.477E-01
DAV:   5    -0.618989932008E+03    0.57361E-03   -0.81444E-03  3352   0.646E-01    0.215E-01
DAV:   6    -0.618989931001E+03    0.10072E-05   -0.16002E-03  3144   0.237E-01    0.105E-01
DAV:   7    -0.618990128454E+03   -0.19745E-03   -0.62180E-04  3000   0.134E-01    0.317E-02
DAV:   8    -0.618990248886E+03   -0.12043E-03   -0.53832E-05  1440   0.489E-02    0.200E-02
DAV:   9    -0.618990418466E+03   -0.16958E-03   -0.39842E-05  1400   0.312E-02    0.101E-02
DAV:  10    -0.618990516602E+03   -0.98137E-04   -0.17299E-05  1280   0.235E-02    0.743E-03
DAV:  11    -0.618990663539E+03   -0.14694E-03   -0.27853E-05  1304   0.222E-02    0.435E-03
DAV:  12    -0.618990808632E+03   -0.14509E-03   -0.23704E-05  1256   0.178E-02    0.260E-03
DAV:  13    -0.618990920720E+03   -0.11209E-03   -0.26451E-05  1312   0.179E-02    0.216E-03
DAV:  14    -0.618990949431E+03   -0.28711E-04   -0.10499E-05  1200   0.147E-02
   1 F= -.61899095E+03 E0= -.61899095E+03  d E =-.130563E-54

  FREE ENERGIE OF THE ION-ELECTRON SYSTEM (eV)
  ---------------------------------------------------
  free  energy   TOTEN  =      -618.99094943 eV

  energy  without entropy=     -618.99094943  energy(sigma->0) =     -618.99094943

 dipolmoment           0.000000      0.000000      0.357125 electrons x Angstroem

 POSITION                                       TOTAL-FORCE (eV/Angst)
 -----------------------------------------------------------------------------------
      2.32696      7.64573     25.45075         0.115445     -0.055362     -0.042073
      0.88893      0.03779     25.08535        -0.057869     -0.009437     -0.089537
      5.11973      4.08616     10.69263         0.019833     -0.015153     -0.056107
      5.11852      0.13202     10.69263        -0.019734     -0.015350     -0.055730
      5.34965      6.15005     12.59567         0.002402      0.013506     -0.028725
      4.88860      2.19591     12.59567        -0.002413      0.012673     -0.028719
      0.14557      0.52431     12.68652         0.043594      0.046274     -0.036546
      3.26718      4.47845     12.68652        -0.042765      0.045978     -0.037802
      3.25307      0.02529     12.69605        -0.061667      0.010110      0.003862
      0.15968      3.97944     12.69605         0.060810      0.009795      0.002775
      1.38829      6.27752     13.49818         0.006754      0.020462     -0.041299
      2.02446      2.32338     13.49818        -0.006650      0.019002     -0.041320
      5.11054      0.23789     14.63331         0.001428     -0.006083     -0.002266
      5.12771      4.19203     14.63331        -0.000357     -0.003740     -0.003340
      1.71496      4.27436     15.26385        -0.004711      0.007127      0.010956
      1.69779      0.32022     15.26385         0.005831      0.007169      0.018512
      5.43721      6.14301     16.39898        -0.007528     -0.022644      0.038575
      4.80104      2.18887     16.39898         0.009077     -0.022049      0.018483
      3.57243      4.48695     17.20111         0.000500      0.018852     -0.000586
      6.66582      0.53281     17.20111        -0.000780      0.011445      0.021684
      6.67993      3.98794     17.21064        -0.035802     -0.035876      0.016129
      3.55832      0.03380     17.21064         0.056135     -0.043510      0.006773
      1.47585      6.27048     17.30149         0.004113     -0.036112      0.030596
      1.93690      2.31634     17.30149        -0.011231     -0.032784      0.044678
      1.69678      4.37769     19.21042         0.014413      0.046661     -0.251531
      1.72241      0.41749     19.21003        -0.015649      0.072805     -0.261544
      1.50199      0.05180     25.82142        -0.056788      0.073723      0.098705
      5.15482      7.86774     12.35463        -0.025969      0.002518      0.102744
      5.08343      3.91360     12.35463         0.026339      0.002640      0.104020
      1.65952      4.58216     13.55855        -0.008747     -0.051145     -0.018857
      1.75323      0.62802     13.55855         0.008889     -0.050806     -0.021577
      5.16598      7.83837     16.33861        -0.018920      0.043969      0.025543
      5.07228      3.88423     16.33861         0.007100      0.034543      0.034035
      1.67068      4.55279     17.54253         0.013881     -0.012386      0.135017
      1.74207      0.59865     17.54253        -0.007088     -0.035569      0.140311
      4.56089      5.54898      7.35812        -0.045459     -0.003896     -0.008629
      5.67736      1.59483      7.35812         0.045573     -0.003797     -0.008674
      1.13799      6.29548      9.64857         0.044077     -0.022508      0.081327
      2.27476      2.34133      9.64857        -0.043934     -0.022477      0.081399
      5.86392      6.36715     20.21462        -0.076899      0.012400     -0.097747
      4.45860      2.42093     20.10362         0.061550     -0.001042     -0.050948
      2.47395      6.34634     22.27719         0.014853      0.004561      0.082860
      1.00711      2.40205     22.24526        -0.011636     -0.014489      0.084573
 -----------------------------------------------------------------------------------
    total drift:                               -0.000906     -0.017070     -0.010429
```

For H₂O alone:

```
  FREE ENERGIE OF THE ION-ELECTRON SYSTEM (eV)
  ---------------------------------------------------
  free  energy   TOTEN  =       -15.06444121 eV

  energy  without entropy=      -15.06444121  energy(sigma->0) =      -15.06444121
```

So E = −618.9909 − (−603.8998) − (−15.0644) = −0.027 eV, against PET-MAD's −0.030. The largest force on the molecule's atoms is 0.14 eV/Å.

## Result

| Molecule | PET-MAD (eV) | DFT at that geometry, where checked (eV) | Closest contacts (Å) |
| --- | --- | --- | --- |
| CO₂ | −0.21 | −0.07 | O–Xe 3.73, C–Xe 3.84 |
| NH₃ | −0.08 | −0.09 | H–Xe 3.80, N–Xe 4.33 |
| CO | −0.05 |  | C–Xe 4.01, O–Xe 4.24 |
| H₂O | −0.03 | −0.03 | H–Xe 3.43, O–Xe 4.01 |
| H₂O, split | 2.80 or lower |  | H–O 1.02, O–O 2.68 |

DFT differs from PET-MAD by +0.14, 0.00 and 0.00 eV. The largest in size, 0.14 eV, is taken as PET-MAD's error bar for the molecules that were checked.

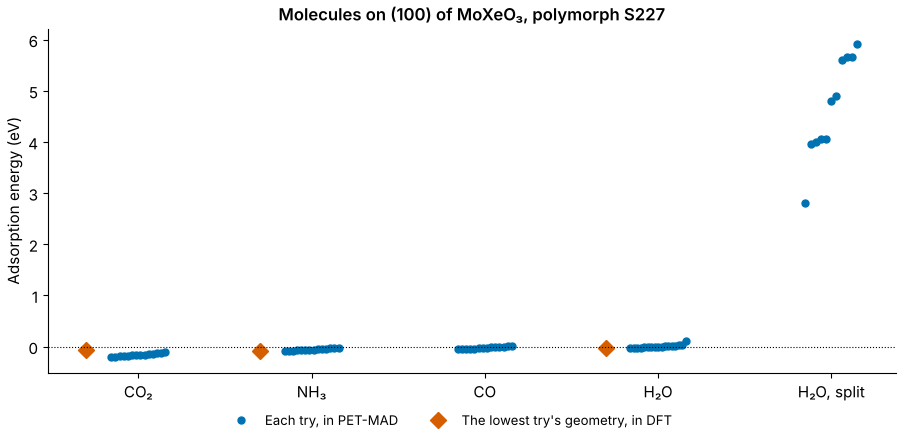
The adsorption energy at the end of each try that counts. Below zero the molecule is bound.

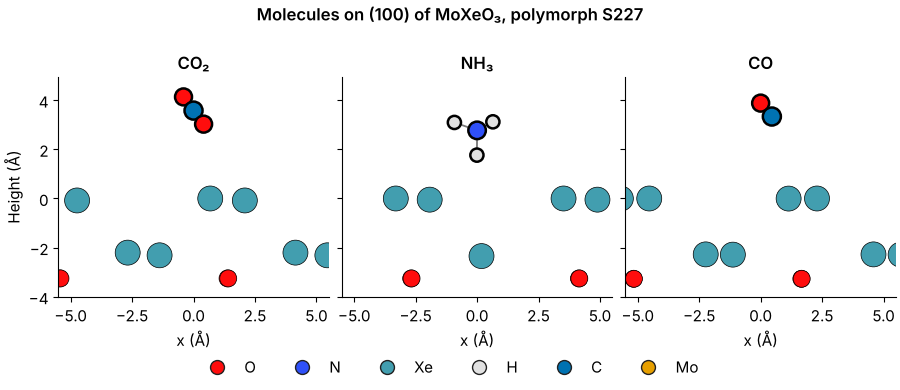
The geometries of the most strongly bound molecules in PET-MAD, seen along y, with a slice of the slab 7.2 Å deep. The molecule's atoms have heavy outlines and are drawn in front, and heights are from the face's outermost atom, which can lie outside the slice.

## Limits

These are static energies at 0 K for one molecule in each cell, with no zero-point energy or entropy. No barrier to splitting was calculated, and a search from random starts can miss the lowest site. Molecules with a spin, such as O₂, were left out, as PET-MAD has none. CO₂ was only started straight, and its lowest try stayed nearly so. Bent and bonded to the face, it might bind far more strongly. The lowest try of H₂O, split hadn't finished relaxing, so its energy is an upper bound in PET-MAD. Under H₂O, split, an atom of the face moves 1.7 Å.
